# Infrared spectrum and reflectivity: K2Tl2Ag2Sn9Au3Cl27, polymorph S6

The nominal charges in K2Tl2Ag2Sn9Au3Cl27 are K +1, Tl +1, Ag +1, Sn +2, Au +1 and Cl -1.

## The lines

A vibration absorbs infrared light if it moves charge. Its dipole p is the sum over the atoms of the Born charge times the mass-weighted eigenvector over the root of the mass. The modes are from r²SCAN+rVV10 and the Born charges from r²SCAN, both in our DFT code. A line's strength, averaged over directions, is 974.88 |p|² in km/mol of cells, with p in e/√amu. For the strongest, at 265 cm⁻¹ (A), that is 974.88 × 0.46558 = 453.9 km/mol, and the cell holds one formula unit.

| cm⁻¹ | µm | Symmetry | Strength (km/mol per formula unit) | Share of all (%) | Share along x, y, z (%) | Kinetic energy and motion |
| --- | --- | --- | --- | --- | --- | --- |
| 15.7 | 638.8 | A | 21.4 | 0.3 | 88 9 3 | Ag 62%, Cl 16% |
| 18.3 | 547.8 | A | 6.19 | 0.1 | 36 62 1 | Cl 36%, Tl 31%, Sn 20% |
| 19.3 | 517.4 | A | 3.86 | 0.0 | 11 89 0 | Cl 32%, Tl 31%, Sn 25% |
| 22.4 | 445.8 | A | 0.417 | 0.0 | 39 24 37 | Ag 57%, Cl 19% |
| 23.4 | 428.2 | A | 0.784 | 0.0 | 59 0 41 | Ag 25%, Sn 22%, Au 18% |
| 24.6 | 406.5 | A | 1.82 | 0.0 | 78 0 22 | Cl 29%, Tl 22%, Sn 18% |
| 25.9 | 386.5 | A | 11.1 | 0.1 | 79 21 0 | Tl 40%, Cl 25%, Sn 16% |
| 26.4 | 378.5 | A | 11.5 | 0.1 | 5 2 92 | Sn 30%, Cl 27%, Tl 21% |
| 28.1 | 355.3 | A | 2.09 | 0.0 | 71 1 28 | Cl 47%, Sn 24%, Ag 17% |
| 29.1 | 343.4 | A | 2.02 | 0.0 | 52 34 14 | Tl 29%, Cl 27%, Sn 23% |
| 29.7 | 337.0 | A | 5.95 | 0.1 | 58 35 7 | Cl 24%, Tl 24%, Ag 21% |
| 32.4 | 308.6 | A | 3.35 | 0.0 | 9 16 75 | Cl 33%, Au 20%, Sn 20% |
| 33.3 | 300.1 | A | 2.30 | 0.0 | 91 2 7 | Sn 38%, Cl 34% |
| 34.6 | 289.1 | A | 5.29 | 0.1 | 15 15 70 | Tl 41%, Cl 25%, Sn 22% |
| 35.8 | 279.7 | A | 3.60 | 0.0 | 5 1 93 | Cl 31%, Tl 28%, Sn 22% |
| 36.4 | 274.7 | A | 6.91 | 0.1 | 89 5 5 | Cl 34%, Sn 27%, Au 15% |
| 37.4 | 267.7 | A | 7.44 | 0.1 | 1 10 89 | Cl 35%, Ag 24%, Sn 22% |
| 38.9 | 257.0 | A | 11.3 | 0.1 | 0 64 36 | Cl 38%, Sn 24%, Ag 22% |
| 40.2 | 248.5 | A | 16.1 | 0.2 | 10 89 1 | Cl 44%, Sn 29% |
| 41.4 | 241.4 | A | 4.22 | 0.1 | 8 1 91 | Cl 36%, Sn 36% |
| 42.5 | 235.3 | A | 11.5 | 0.1 | 66 5 29 | Cl 28%, Sn 26%, Au 25% |
| 44.3 | 225.9 | A | 6.07 | 0.1 | 7 32 61 | Cl 41%, Sn 27%, Tl 16% |
| 44.6 | 224.2 | A | 6.74 | 0.1 | 1 83 16 | Sn 34%, Cl 33%, Tl 21% |
| 46.8 | 213.5 | A | 2.60 | 0.0 | 16 21 63 | Cl 30%, Sn 27%, Au 23% |
| 48.1 | 208.0 | A | 14.7 | 0.2 | 74 16 10 | Cl 41%, Sn 29% |
| 49.0 | 204.1 | A | 25.3 | 0.3 | 57 4 39 | Cl 46%, Sn 19% |
| 50.3 | 198.8 | A | 4.58 | 0.1 | 27 29 44 | Cl 35%, Sn 30%, Au 18% |
| 51.5 | 194.2 | A | 22.5 | 0.3 | 8 86 5 | Cl 36%, Sn 29%, Tl 18% |
| 52.4 | 191.0 | A | 9.45 | 0.1 | 1 64 35 | Cl 44%, Sn 29% |
| 54.4 | 183.8 | A | 29.8 | 0.4 | 6 68 26 | Cl 43%, Sn 38% |
| 54.6 | 183.2 | A | 8.59 | 0.1 | 53 19 28 | Cl 43%, Au 22%, Sn 21% |
| 55.6 | 179.8 | A | 12.5 | 0.2 | 23 22 55 | Cl 37%, Sn 27%, Au 19% |
| 56.9 | 175.8 | A | 1.43 | 0.0 | 5 62 33 | Cl 35%, Sn 29%, Au 16% |
| 57.9 | 172.6 | A | 0.368 | 0.0 | 45 6 49 | Cl 47%, Sn 31% |
| 59.8 | 167.2 | A | 6.05 | 0.1 | 52 10 38 | Cl 47%, Sn 26% |
| 61.4 | 162.9 | A | 9.17 | 0.1 | 80 0 19 | Cl 38%, Sn 31% |
| 64.3 | 155.5 | A | 24.3 | 0.3 | 1 39 61 | Cl 42%, Sn 29%, K 15% |
| 65.8 | 152.0 | A | 15.5 | 0.2 | 17 58 25 | Sn 40%, Cl 38% |
| 66.7 | 150.0 | A | 6.53 | 0.1 | 43 1 56 | Cl 68%, Sn 19% |
| 67.3 | 148.5 | A | 9.86 | 0.1 | 61 39 0 | Cl 56%, Sn 21% |
| 69.1 | 144.7 | A | 6.16 | 0.1 | 89 0 11 | Cl 59%, Sn 28% |
| 70.2 | 142.5 | A | 7.38 | 0.1 | 0 71 29 | Cl 59%, Sn 29% |
| 71.2 | 140.5 | A | 20.8 | 0.3 | 33 9 58 | Cl 69%, Sn 21% |
| 71.8 | 139.3 | A | 28.8 | 0.4 | 7 91 2 | Cl 73%, Sn 16% |
| 73.6 | 135.8 | A | 10.2 | 0.1 | 75 0 25 | Cl 62%, Sn 23% |
| 75.3 | 132.8 | A | 8.49 | 0.1 | 51 30 19 | Cl 68%, Sn 16% |
| 76.7 | 130.4 | A | 56.5 | 0.7 | 40 38 22 | Cl 70%, Sn 16% |
| 77.6 | 128.9 | A | 3.55 | 0.0 | 41 28 31 | Cl 72% |
| 80.3 | 124.5 | A | 16.3 | 0.2 | 88 8 4 | Cl 56%, Sn 20% |
| 82.0 | 121.9 | A | 47.4 | 0.6 | 90 2 8 | Cl 74% |
| 83.7 | 119.4 | A | 10.7 | 0.1 | 63 36 1 | Cl 51%, K 25% |
| 84.6 | 118.3 | A | 21.5 | 0.3 | 58 7 35 | Cl 48%, Sn 28% |
| 86.4 | 115.8 | A | 27.1 | 0.3 | 1 7 92 | Cl 66%, Sn 17% |
| 86.7 | 115.4 | A | 27.9 | 0.4 | 19 77 5 | Cl 80% |
| 89.2 | 112.1 | A | 2.81 | 0.0 | 13 27 60 | Cl 73%, Sn 15% |
| 89.5 | 111.7 | A | 7.27 | 0.1 | 41 58 2 | Cl 61%, Au 18% |
| 92.2 | 108.4 | A | 10.2 | 0.1 | 92 6 2 | Cl 53%, Sn 19%, K 18% |
| 93.1 | 107.4 | A | 54.1 | 0.7 | 2 88 10 | Cl 66%, Sn 16% |
| 94.5 | 105.8 | A | 37.6 | 0.5 | 22 34 45 | Cl 71% |
| 95.3 | 104.9 | A | 5.51 | 0.1 | 22 30 48 | Cl 69% |
| 97.9 | 102.2 | A | 6.34 | 0.1 | 53 14 33 | Cl 71% |
| 100.1 | 99.9 | A | 29.0 | 0.4 | 0 68 31 | Cl 74% |
| 102.8 | 97.3 | A | 31.5 | 0.4 | 72 27 1 | Cl 81% |
| 104.4 | 95.8 | A | 55.2 | 0.7 | 90 0 10 | Cl 70% |
| 105.2 | 95.0 | A | 30.0 | 0.4 | 69 1 31 | Cl 58%, Sn 19%, K 17% |
| 106.0 | 94.4 | A | 15.3 | 0.2 | 5 58 37 | Cl 67%, K 17% |
| 107.1 | 93.3 | A | 41.3 | 0.5 | 3 69 28 | Cl 71%, Sn 16% |
| 109.3 | 91.5 | A | 37.0 | 0.5 | 69 8 23 | Cl 58%, Sn 19%, Au 15% |
| 111.6 | 89.6 | A | 18.3 | 0.2 | 68 6 27 | Cl 72%, Sn 16% |
| 112.7 | 88.7 | A | 23.4 | 0.3 | 16 0 83 | Cl 81% |
| 115.0 | 86.9 | A | 4.77 | 0.1 | 25 2 73 | Cl 72% |
| 116.3 | 86.0 | A | 24.0 | 0.3 | 17 83 0 | Cl 76% |
| 118.0 | 84.8 | A | 9.82 | 0.1 | 39 34 27 | Cl 65%, Sn 23% |
| 118.9 | 84.1 | A | 115 | 1.5 | 57 7 36 | Cl 76% |
| 121.1 | 82.6 | A | 30.4 | 0.4 | 73 22 5 | Cl 69% |
| 122.3 | 81.7 | A | 73.8 | 0.9 | 24 41 35 | Cl 76% |
| 124.7 | 80.2 | A | 32.9 | 0.4 | 84 15 0 | Cl 69% |
| 126.6 | 79.0 | A | 13.6 | 0.2 | 28 23 49 | Cl 77% |
| 127.5 | 78.4 | A | 11.0 | 0.1 | 4 7 89 | Cl 73% |
| 128.2 | 78.0 | A | 52.1 | 0.7 | 61 21 18 | Cl 76% |
| 130.0 | 76.9 | A | 13.1 | 0.2 | 19 1 80 | Cl 69%, Sn 16% |
| 132.9 | 75.2 | A | 107 | 1.4 | 0 58 42 | Cl 75% |
| 133.6 | 74.9 | A | 0.671 | 0.0 | 3 80 17 | Cl 72% |
| 134.5 | 74.3 | A | 69.6 | 0.9 | 11 81 8 | Cl 72% |
| 138.5 | 72.2 | A | 84.6 | 1.1 | 27 8 65 | Cl 79% |
| 140.0 | 71.5 | A | 48.9 | 0.6 | 81 5 14 | Cl 65%, K 24% |
| 141.0 | 70.9 | A | 8.28 | 0.1 | 8 51 41 | Cl 81% |
| 143.4 | 69.7 | A | 32.4 | 0.4 | 13 20 66 | Cl 70% |
| 149.2 | 67.0 | A | 40.3 | 0.5 | 73 3 24 | Cl 68% |
| 150.7 | 66.4 | A | 73.4 | 0.9 | 18 77 5 | Cl 76% |
| 152.6 | 65.5 | A | 8.68 | 0.1 | 47 43 10 | Cl 79% |
| 156.1 | 64.1 | A | 1.07 | 0.0 | 100 0 0 | Cl 74%, Sn 20% |
| 157.4 | 63.5 | A | 10.8 | 0.1 | 19 68 13 | Cl 63%, Sn 25% |
| 157.9 | 63.3 | A | 14.0 | 0.2 | 11 3 86 | Cl 71%, Sn 19% |
| 161.4 | 62.0 | A | 38.9 | 0.5 | 49 3 48 | Cl 62%, Sn 24% |
| 165.9 | 60.3 | A | 12.2 | 0.2 | 38 52 10 | Cl 72%, Sn 17% |
| 170.3 | 58.7 | A | 46.7 | 0.6 | 25 49 26 | Sn 46%, Cl 40% |
| 172.8 | 57.9 | A | 6.17 | 0.1 | 3 69 28 | Cl 54%, Sn 33% |
| 175.8 | 56.9 | A | 1.26 | 0.0 | 65 27 8 | Cl 54%, Sn 30% |
| 178.2 | 56.1 | A | 83.5 | 1.1 | 28 0 72 | Cl 76% |
| 185.4 | 53.9 | A | 20.4 | 0.3 | 6 80 14 | Cl 74% |
| 187.8 | 53.2 | A | 5.59 | 0.1 | 1 54 45 | Au 39%, Cl 32%, Sn 25% |
| 188.4 | 53.1 | A | 54.5 | 0.7 | 7 31 61 | Cl 90% |
| 188.7 | 53.0 | A | 90.1 | 1.1 | 4 17 79 | Cl 90% |
| 193.4 | 51.7 | A | 64.0 | 0.8 | 15 49 36 | Cl 87% |
| 208.5 | 48.0 | A | 215 | 2.7 | 40 46 15 | Cl 87%; stretches Sn–Cl |
| 212.4 | 47.1 | A | 293 | 3.7 | 99 0 1 | Cl 87%; stretches Sn–Cl |
| 232.8 | 43.0 | A | 37.4 | 0.5 | 7 7 86 | Cl 83%, Sn 16%; stretches Sn–Cl |
| 252.3 | 39.6 | A | 444 | 5.6 | 1 0 99 | Cl 74%, Sn 25%; stretches Sn–Cl |
| 256.4 | 39.0 | A | 200 | 2.5 | 60 40 0 | Cl 80%, Sn 20%; stretches Sn–Cl |
| 264.9 | 37.8 | A | 373 | 4.7 | 7 53 40 | Cl 78%, Sn 21%; stretches Sn–Cl |
| 265.4 | 37.7 | A | 454 | 5.7 | 0 74 26 | Cl 79%, Sn 21%; stretches Sn–Cl |
| 271.2 | 36.9 | A | 148 | 1.9 | 29 21 49 | Cl 79%, Sn 21%; stretches Sn–Cl |
| 273.9 | 36.5 | A | 22.6 | 0.3 | 2 95 3 | Cl 77%, Sn 22%; stretches Sn–Cl |
| 276.5 | 36.2 | A | 74.6 | 0.9 | 50 35 15 | Cl 77%, Sn 23%; stretches Sn–Cl |
| 281.8 | 35.5 | A | 45.5 | 0.6 | 46 6 48 | Cl 78%, Sn 21%; stretches Sn–Cl |
| 282.3 | 35.4 | A | 421 | 5.3 | 20 66 14 | Cl 76%, Sn 23%; stretches Sn–Cl |
| 285.6 | 35.0 | A | 314 | 4.0 | 1 15 84 | Cl 77%, Sn 22%; stretches Sn–Cl |
| 287.7 | 34.8 | A | 141 | 1.8 | 40 8 52 | Cl 78%, Sn 22%; stretches Sn–Cl |
| 289.0 | 34.6 | A | 328 | 4.2 | 78 1 21 | Cl 77%, Sn 23%; stretches Sn–Cl |
| 292.2 | 34.2 | A | 185 | 2.3 | 47 36 17 | Cl 78%, Sn 22%; stretches Sn–Cl |
| 295.6 | 33.8 | A | 119 | 1.5 | 39 25 36 | Cl 77%, Sn 22%; stretches Sn–Cl |
| 300.1 | 33.3 | A | 302 | 3.8 | 6 54 40 | Cl 79%, Sn 21%; stretches Sn–Cl |
| 300.9 | 33.2 | A | 203 | 2.6 | 3 69 28 | Cl 75%, Sn 24%; stretches Sn–Cl |
| 307.6 | 32.5 | A | 335 | 4.2 | 71 29 0 | Cl 76%, Sn 23%; stretches Sn–Cl |
| 310.4 | 32.2 | A | 41.1 | 0.5 | 1 63 36 | Cl 76%, Sn 23%; stretches Sn–Cl |
| 315.7 | 31.7 | A | 331 | 4.2 | 94 0 6 | Cl 77%, Sn 23%; stretches Sn–Cl |
| 319.9 | 31.3 | A | 160 | 2.0 | 4 55 41 | Cl 76%, Sn 24%; stretches Sn–Cl |
| 321.7 | 31.1 | A | 124 | 1.6 | 2 76 22 | Cl 76%, Sn 23%; stretches Sn–Cl |
| 329.3 | 30.4 | A | 132 | 1.7 | 1 99 0 | Cl 77%, Sn 23%; stretches Sn–Cl |
| 336.9 | 29.7 | A | 22.5 | 0.3 | 4 47 49 | Cl 75%, Sn 25%; stretches Sn–Cl |
| 342.0 | 29.2 | A | 78.5 | 1.0 | 78 1 21 | Cl 75%, Sn 25%; stretches Sn–Cl |

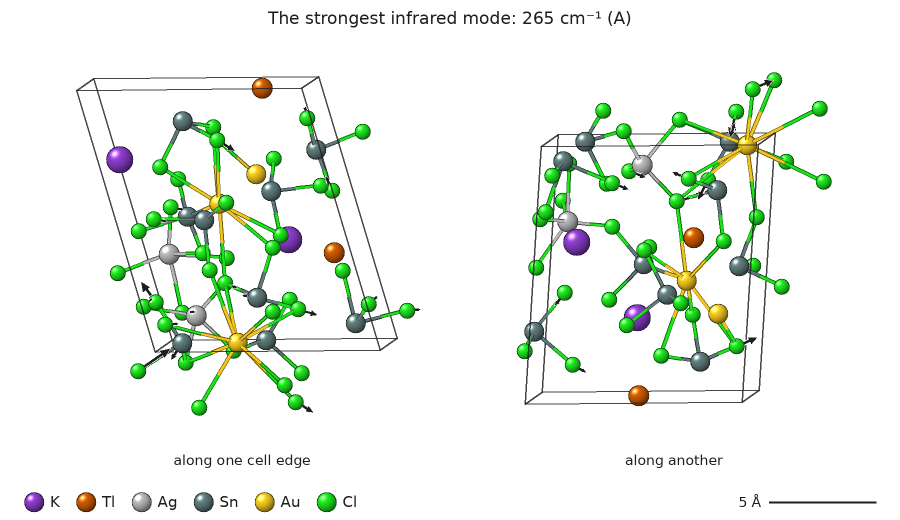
The strongest infrared mode of polymorph S6 of K2Tl2Ag2Sn9Au3Cl27, at 265 cm⁻¹ (A). Its kinetic energy and motion: Cl 79%, Sn 21%; stretches Sn–Cl. The arrows give the atoms' displacements, much enlarged and seen along two edges of the cell. Those under 15% of the largest are left out.

## The spectrum

A line's oscillator tensor is S(αβ) = 4π(e²/4πε₀) p(α) p(β)/V, with e²/4πε₀ = 14.400 eV Å and V = 1304.67 Å³, times 521.47² to put it in cm⁻². With ε∞, from the permittivity's run, in the last row:

| cm⁻¹ | S xx | yy | zz | yz | xz | xy |
| --- | --- | --- | --- | --- | --- | --- |
| 15.7 | 729 | 78 | 22 | 41 | -126 | -239 |
| 18.3 | 87 | 149 | 3 | -22 | 17 | -114 |
| 19.3 | 17 | 132 | 0 | 0 | 0 | 47 |
| 22.4 | 6 | 4 | 6 | 5 | 6 | 5 |
| 23.4 | 18 | 0 | 12 | -1 | 15 | -1 |
| 24.6 | 55 | 0 | 16 | 0 | -29 | 1 |
| 25.9 | 340 | 88 | 0 | -4 | 7 | -173 |
| 26.4 | 24 | 10 | 410 | -64 | -99 | 16 |
| 28.1 | 58 | 1 | 22 | 4 | -36 | -6 |
| 29.1 | 40 | 27 | 11 | -17 | -21 | 33 |
| 29.7 | 132 | 81 | 16 | 37 | 47 | 104 |
| 32.4 | 11 | 21 | 97 | 45 | -33 | -16 |
| 33.3 | 81 | 2 | 6 | -4 | -22 | 13 |
| 34.6 | 30 | 32 | 143 | 67 | 66 | 31 |
| 35.8 | 8 | 2 | 130 | 14 | 31 | 3 |
| 36.4 | 239 | 15 | 14 | -14 | -57 | 59 |
| 37.4 | 3 | 30 | 255 | 87 | -29 | -10 |
| 38.9 | 1 | 279 | 155 | 208 | 14 | 19 |
| 40.2 | 64 | 554 | 3 | 43 | -15 | -189 |
| 41.4 | 13 | 2 | 148 | 19 | -44 | -6 |
| 42.5 | 295 | 21 | 130 | -53 | 196 | -80 |
| 44.3 | 17 | 75 | 143 | -104 | 49 | -35 |
| 44.6 | 3 | 218 | 41 | 94 | 10 | 24 |
| 46.8 | 16 | 21 | 64 | 37 | -32 | -18 |
| 48.1 | 421 | 92 | 55 | 71 | 152 | 197 |
| 49.0 | 556 | 38 | 384 | 120 | -462 | -145 |
| 50.3 | 49 | 51 | 77 | -63 | -61 | 50 |
| 51.5 | 74 | 750 | 48 | -189 | 59 | -235 |
| 52.4 | 2 | 234 | 129 | -174 | 17 | -22 |
| 54.4 | 70 | 790 | 295 | -483 | -143 | 234 |
| 54.6 | 176 | 65 | 92 | 77 | -127 | -107 |
| 55.6 | 111 | 108 | 266 | 169 | 172 | 109 |
| 56.9 | 3 | 35 | 18 | -25 | 7 | -10 |
| 57.9 | 6 | 1 | 7 | -2 | -7 | 2 |
| 59.8 | 121 | 23 | 90 | -45 | -104 | 53 |
| 61.4 | 285 | 1 | 68 | 9 | 140 | 19 |
| 64.3 | 7 | 363 | 569 | 454 | 65 | 52 |
| 65.8 | 100 | 348 | 153 | -231 | 124 | -187 |
| 66.7 | 107 | 3 | 142 | -22 | -123 | 19 |
| 67.3 | 233 | 148 | 0 | -8 | 10 | -186 |
| 69.1 | 212 | 1 | 25 | -5 | -73 | 14 |
| 70.2 | 1 | 203 | 82 | -129 | -7 | 11 |
| 71.2 | 264 | 70 | 469 | 181 | 352 | 136 |
| 71.8 | 78 | 1019 | 18 | -134 | 37 | -282 |
| 73.6 | 293 | 2 | 98 | 12 | -170 | -21 |
| 75.3 | 167 | 98 | 63 | -79 | 103 | -128 |
| 76.7 | 878 | 831 | 477 | 630 | -647 | -854 |
| 77.6 | 57 | 38 | 43 | 40 | 49 | 46 |
| 80.3 | 557 | 48 | 25 | 35 | 119 | 163 |
| 82.0 | 1653 | 42 | 138 | 76 | 478 | 262 |
| 83.7 | 262 | 147 | 4 | 23 | 31 | 197 |
| 84.6 | 487 | 58 | 288 | -130 | 375 | -169 |
| 86.4 | 6 | 74 | 967 | 268 | 75 | 21 |
| 86.7 | 201 | 827 | 52 | -208 | -102 | 407 |
| 89.2 | 14 | 29 | 65 | 44 | -31 | -20 |
| 89.5 | 115 | 162 | 4 | -26 | 22 | -136 |
| 92.2 | 365 | 25 | 6 | -12 | -47 | 95 |
| 93.1 | 51 | 1842 | 199 | 606 | -101 | -306 |
| 94.5 | 313 | 490 | 652 | 565 | -452 | -392 |
| 95.3 | 48 | 64 | 101 | -81 | -70 | 55 |
| 97.9 | 130 | 34 | 81 | -52 | -103 | 66 |
| 100.1 | 1 | 768 | 353 | -521 | -20 | 29 |
| 102.8 | 874 | 329 | 17 | 75 | -122 | -536 |
| 104.4 | 1921 | 5 | 208 | -33 | 632 | -101 |
| 105.2 | 797 | 6 | 356 | 47 | -533 | -70 |
| 106.0 | 31 | 343 | 220 | -274 | 82 | -103 |
| 107.1 | 40 | 1108 | 450 | -706 | -135 | 211 |
| 109.3 | 992 | 114 | 324 | -192 | 566 | -337 |
| 111.6 | 481 | 39 | 189 | 86 | 301 | 137 |
| 112.7 | 147 | 4 | 753 | -53 | -333 | 23 |
| 115.0 | 45 | 4 | 135 | 23 | -78 | -14 |
| 116.3 | 160 | 770 | 0 | 13 | 6 | 351 |
| 118.0 | 149 | 130 | 101 | -114 | 123 | -139 |
| 118.9 | 2534 | 310 | 1590 | -703 | 2007 | -887 |
| 121.1 | 859 | 259 | 59 | 124 | -226 | -472 |
| 122.3 | 686 | 1163 | 1008 | 1083 | 831 | 893 |
| 124.7 | 1075 | 195 | 3 | -24 | 56 | -458 |
| 126.6 | 150 | 119 | 259 | 175 | 197 | 134 |
| 127.5 | 18 | 31 | 378 | 108 | 82 | 24 |
| 128.2 | 1226 | 427 | 361 | 393 | -665 | -724 |
| 130.0 | 94 | 7 | 405 | -51 | -195 | 25 |
| 132.9 | 9 | 2388 | 1755 | -2047 | 128 | -149 |
| 133.6 | 1 | 21 | 4 | -10 | -2 | 4 |
| 134.5 | 285 | 2184 | 225 | -700 | -253 | 789 |
| 138.5 | 892 | 261 | 2119 | -743 | -1375 | 482 |
| 140.0 | 1535 | 97 | 260 | 159 | -632 | -387 |
| 141.0 | 24 | 164 | 132 | -147 | -56 | 63 |
| 143.4 | 165 | 255 | 832 | -461 | -370 | 205 |
| 149.2 | 1147 | 40 | 374 | -122 | 655 | -214 |
| 150.7 | 503 | 2190 | 147 | 567 | 272 | 1050 |
| 152.6 | 158 | 146 | 32 | -68 | 71 | -152 |
| 156.1 | 41 | 0 | 0 | 0 | -2 | 1 |
| 157.4 | 79 | 284 | 56 | -126 | -66 | 150 |
| 157.9 | 61 | 16 | 465 | -87 | 169 | -32 |
| 161.4 | 735 | 42 | 729 | -176 | -732 | 177 |
| 165.9 | 180 | 244 | 47 | -107 | -92 | 210 |
| 170.3 | 458 | 883 | 464 | -640 | 461 | -636 |
| 172.8 | 8 | 164 | 67 | -105 | 23 | -35 |
| 175.8 | 31 | 13 | 4 | 7 | 11 | 20 |
| 178.2 | 893 | 9 | 2326 | -142 | -1442 | 88 |
| 185.4 | 44 | 635 | 111 | 266 | 70 | 167 |
| 187.8 | 2 | 117 | 98 | 107 | -13 | -14 |
| 188.4 | 158 | 662 | 1288 | -923 | 451 | -323 |
| 188.7 | 138 | 606 | 2741 | -1289 | -615 | 289 |
| 193.4 | 379 | 1218 | 880 | 1035 | 578 | 680 |
| 208.5 | 3329 | 3792 | 1211 | -2143 | 2008 | -3553 |
| 212.4 | 11193 | 0 | 137 | -1 | -1237 | 13 |
| 232.8 | 102 | 97 | 1249 | 347 | -357 | -99 |
| 252.3 | 87 | 50 | 17046 | 925 | 1217 | 66 |
| 256.4 | 4645 | 3051 | 24 | 268 | 331 | 3765 |
| 264.9 | 984 | 7685 | 5779 | -6664 | 2385 | -2750 |
| 265.4 | 31 | 13012 | 4517 | 7666 | -374 | -634 |
| 271.2 | 1670 | 1223 | 2834 | -1862 | -2175 | 1429 |
| 273.9 | 13 | 830 | 29 | 155 | -20 | -105 |
| 276.5 | 1445 | 1007 | 434 | -661 | 792 | -1206 |
| 281.8 | 805 | 105 | 851 | -298 | -828 | 290 |
| 282.3 | 3271 | 10704 | 2331 | 4995 | -2761 | -5917 |
| 285.6 | 157 | 1834 | 10175 | 4320 | 1264 | 537 |
| 287.7 | 2181 | 453 | 2839 | -1134 | 2488 | -994 |
| 289.0 | 9876 | 99 | 2722 | -519 | -5185 | 989 |
| 292.2 | 3395 | 2568 | 1203 | 1758 | 2021 | 2953 |
| 295.6 | 1783 | 1144 | 1680 | -1387 | 1731 | -1428 |
| 300.1 | 743 | 6309 | 4645 | -5413 | 1858 | -2165 |
| 300.9 | 246 | 5440 | 2167 | 3434 | -730 | -1156 |
| 307.6 | 9185 | 3717 | 40 | -387 | -608 | 5843 |
| 310.4 | 15 | 1006 | 569 | -757 | 91 | -121 |
| 315.7 | 11999 | 8 | 809 | -78 | -3115 | 302 |
| 319.9 | 247 | 3433 | 2528 | 2946 | 790 | 921 |
| 321.7 | 91 | 3634 | 1057 | -1960 | 311 | -577 |
| 329.3 | 71 | 5028 | 0 | -48 | -6 | 597 |
| 336.9 | 36 | 407 | 427 | -417 | 124 | -121 |
| 342.0 | 2356 | 32 | 647 | 144 | -1235 | -274 |
| ε∞ | 3.981 | 4.131 | 3.873 | 0.106 | 0.008 | 0.007 |

Each line is a damped oscillator, which adds S/(ω₀² − ω² − iγω) to ε∞. A harmonic calculation gives no γ, so for drawing and tabulating the curves it is set to 3 cm⁻¹ plus 2% of ω₀, which is a setting and not a result. The peaks' heights rest on that, and their areas don't. With the complex index N = √ε, the reflectivity at normal incidence is |(N − 1)/(N + 1)|² and the absorption coefficient is 4πω Im N, with ω in cm⁻¹. Where a line is strong enough for its longitudinal frequency to lie well above it compared with the damping, the real part of the permittivity along its polarisation is negative over much of the range between the two, so light of that polarisation is strongly reflected there (a reststrahlen band), with a peak reflectivity that depends on the assumed damping. The permittivity has off-diagonal entries, which mix the polarisations, so these curves from its diagonal are approximate.

| cm⁻¹ | ε xx (real, imaginary) | ε yy (real, imaginary) | ε zz (real, imaginary) | Reflectivity along x, y, z (%) | Mean absorption (cm⁻¹) |
| --- | --- | --- | --- | --- | --- |
| 4 | 12.96, 0.23 | 10.27, 0.08 | 8.97, 0.04 | 32.0 27.5 24.9 | 0.848 |
| 8 | 13.90, 0.69 | 10.56, 0.20 | 9.10, 0.09 | 33.3 28.0 25.2 | 4.66 |
| 12 | 16.57, 2.71 | 11.27, 0.61 | 9.38, 0.21 | 37.1 29.3 25.8 | 22.9 |
| 16 | 8.39, 14.06 | 11.44, 2.88 | 9.49, 0.65 | 42.3 30.5 26.1 | 169 |
| 20 | 6.35, 3.25 | 7.69, 3.26 | 10.11, 0.63 | 22.1 24.5 27.3 | 109 |
| 24 | 9.72, 3.79 | 9.15, 1.29 | 11.36, 2.23 | 28.6 25.6 30.0 | 114 |
| 28 | 6.87, 3.93 | 9.33, 1.55 | 7.58, 3.32 | 24.2 26.1 24.5 | 184 |
| 32 | 7.34, 2.29 | 9.63, 1.33 | 9.15, 2.44 | 22.6 26.6 26.4 | 138 |
| 36 | 7.85, 2.98 | 11.14, 2.11 | 8.59, 4.05 | 24.5 29.6 27.1 | 228 |
| 40 | 8.39, 2.24 | 9.28, 5.87 | 7.17, 3.22 | 24.7 30.6 23.5 | 317 |
| 44 | 8.13, 2.66 | 8.42, 3.47 | 7.03, 3.00 | 24.6 26.1 22.9 | 295 |
| 48 | 8.60, 5.50 | 9.59, 3.23 | 7.66, 3.45 | 29.3 27.8 24.8 | 406 |
| 52 | 5.99, 2.80 | 8.22, 7.03 | 6.75, 3.20 | 20.5 31.4 22.7 | 500 |
| 56 | 6.45, 2.28 | 4.12, 4.39 | 5.33, 3.24 | 20.7 21.8 20.1 | 490 |
| 60 | 7.61, 2.22 | 6.33, 1.81 | 6.44, 1.94 | 23.1 19.7 20.2 | 285 |
| 64 | 7.98, 1.95 | 7.94, 3.17 | 6.87, 3.36 | 23.6 24.9 23.2 | 407 |
| 68 | 8.29, 3.00 | 7.33, 3.21 | 5.91, 2.34 | 25.3 23.8 19.5 | 446 |
| 72 | 8.52, 3.40 | 6.25, 5.01 | 5.72, 2.68 | 26.2 25.6 19.7 | 620 |
| 76 | 8.61, 4.97 | 5.90, 3.96 | 6.02, 2.53 | 28.5 22.8 20.1 | 668 |
| 80 | 8.11, 6.00 | 5.64, 2.15 | 6.13, 1.71 | 29.5 18.6 19.1 | 597 |
| 84 | 3.80, 5.77 | 7.23, 2.62 | 6.99, 2.77 | 26.2 22.8 22.5 | 788 |
| 88 | 4.42, 2.69 | 6.59, 3.52 | 5.00, 2.73 | 17.0 23.0 18.3 | 688 |
| 92 | 5.86, 2.59 | 7.28, 5.17 | 6.17, 2.09 | 19.9 27.1 19.7 | 712 |
| 96 | 6.35, 2.30 | 3.94, 3.72 | 5.40, 2.33 | 20.5 19.5 18.3 | 724 |
| 100 | 8.29, 3.00 | 5.02, 3.23 | 6.05, 1.97 | 25.3 19.6 19.3 | 669 |
| 104 | 6.99, 7.23 | 5.29, 2.87 | 6.75, 2.50 | 30.9 19.2 21.6 | 1008 |
| 108 | 4.43, 4.75 | 4.22, 3.25 | 5.95, 2.88 | 23.2 18.3 20.6 | 1057 |
| 112 | 4.56, 3.73 | 5.05, 1.76 | 6.07, 3.02 | 20.2 16.4 21.1 | 843 |
| 116 | 6.41, 4.09 | 6.02, 2.66 | 6.31, 2.89 | 23.8 20.3 21.3 | 906 |
| 120 | 4.05, 6.55 | 5.81, 3.07 | 5.24, 4.03 | 28.4 20.7 22.0 | 1406 |
| 124 | 2.63, 4.88 | 4.97, 3.02 | 4.74, 2.99 | 23.6 18.9 18.4 | 1306 |
| 128 | 2.16, 3.87 | 5.88, 2.90 | 5.31, 3.27 | 19.9 20.5 20.2 | 1249 |
| 132 | 2.68, 2.15 | 6.25, 5.33 | 5.15, 4.01 | 11.8 26.3 21.8 | 1348 |
| 136 | 3.95, 2.41 | 1.91, 4.47 | 4.27, 3.65 | 15.2 22.9 19.6 | 1492 |
| 140 | 2.89, 3.58 | 2.64, 2.18 | 2.78, 3.76 | 18.2 11.9 19.0 | 1480 |
| 144 | 2.72, 1.88 | 3.54, 1.58 | 2.58, 2.29 | 10.7 11.7 12.3 | 973 |
| 148 | 3.57, 2.17 | 4.55, 2.04 | 3.29, 1.42 | 13.6 15.6 10.6 | 868 |
| 152 | 2.67, 1.85 | 2.99, 2.66 | 3.67, 1.09 | 10.5 14.4 11.0 | 975 |
| 156 | 3.25, 1.10 | 3.20, 1.26 | 4.37, 1.10 | 9.6 9.8 13.3 | 592 |
| 160 | 3.72, 1.23 | 3.70, 0.83 | 4.39, 1.41 | 11.4 10.6 13.9 | 577 |
| 164 | 3.64, 1.02 | 4.30, 0.78 | 4.32, 1.04 | 10.7 12.7 13.1 | 480 |
| 168 | 4.02, 0.89 | 4.60, 1.08 | 4.95, 0.97 | 11.8 14.0 15.0 | 484 |
| 172 | 4.16, 0.86 | 4.23, 1.12 | 5.26, 1.22 | 12.3 12.9 16.2 | 537 |
| 176 | 4.56, 0.98 | 4.53, 0.66 | 5.77, 1.98 | 13.7 13.3 18.6 | 581 |
| 180 | 4.29, 0.96 | 5.09, 0.66 | 4.63, 2.23 | 12.8 15.1 16.3 | 664 |
| 184 | 4.71, 0.65 | 5.57, 1.19 | 5.36, 1.97 | 13.9 17.0 17.6 | 631 |
| 188 | 5.11, 0.76 | 5.16, 1.88 | 4.81, 3.77 | 15.3 16.9 20.7 | 1088 |
| 192 | 5.42, 0.85 | 4.69, 1.68 | 2.97, 2.48 | 16.3 15.3 13.7 | 992 |
| 196 | 5.80, 0.86 | 4.44, 1.14 | 3.14, 1.26 | 17.4 13.6 9.6 | 653 |
| 200 | 6.63, 1.11 | 5.05, 0.83 | 3.85, 0.74 | 19.8 15.1 11.0 | 491 |
| 204 | 7.80, 2.17 | 5.73, 1.29 | 4.46, 0.74 | 23.5 17.6 13.2 | 707 |
| 208 | 8.09, 5.27 | 5.10, 2.73 | 4.58, 1.17 | 28.3 18.5 14.1 | 1518 |
| 212 | 4.04, 8.45 | 3.75, 1.51 | 4.39, 0.82 | 33.4 12.2 13.0 | 1961 |
| 216 | 0.02, 4.20 | 4.26, 0.68 | 4.76, 0.52 | 28.3 12.4 14.0 | 1565 |
| 220 | 1.22, 1.68 | 4.75, 0.45 | 5.21, 0.46 | 9.0 13.9 15.4 | 791 |
| 224 | 2.27, 0.92 | 5.16, 0.38 | 5.67, 0.51 | 5.8 15.2 16.8 | 458 |
| 228 | 2.99, 0.63 | 5.52, 0.37 | 6.17, 0.72 | 7.7 16.3 18.4 | 388 |
| 232 | 3.52, 0.54 | 5.86, 0.43 | 6.44, 1.23 | 9.6 17.3 19.4 | 458 |
| 236 | 3.94, 0.47 | 6.22, 0.46 | 6.56, 1.15 | 11.1 18.4 19.7 | 428 |
| 240 | 4.37, 0.46 | 6.67, 0.54 | 7.42, 1.27 | 12.6 19.6 21.9 | 448 |
| 244 | 4.83, 0.54 | 7.23, 0.71 | 8.62, 2.06 | 14.2 21.1 25.0 | 614 |
| 248 | 5.36, 0.77 | 7.96, 1.05 | 9.94, 4.51 | 16.0 23.0 29.7 | 1089 |
| 252 | 5.91, 1.45 | 8.89, 1.83 | 6.77, 9.10 | 18.2 25.4 34.4 | 2229 |
| 256 | 5.33, 2.69 | 9.39, 3.41 | 2.80, 5.66 | 18.9 27.7 26.3 | 2616 |
| 260 | 4.46, 1.91 | 9.94, 4.96 | 4.43, 4.14 | 15.1 30.2 21.3 | 2299 |
| 264 | 4.97, 1.61 | 8.37, 9.68 | 4.60, 6.00 | 15.9 35.9 26.9 | 3384 |
| 268 | 5.40, 1.68 | 2.27, 7.77 | 2.32, 5.05 | 17.2 33.3 24.6 | 3744 |
| 272 | 5.70, 2.07 | 2.81, 4.65 | 2.58, 3.75 | 18.6 22.6 19.0 | 2924 |
| 276 | 6.12, 2.45 | 4.11, 4.11 | 3.68, 3.13 | 20.2 20.9 17.1 | 2508 |
| 280 | 6.56, 3.35 | 4.81, 5.46 | 4.98, 4.21 | 22.6 25.5 22.1 | 3077 |
| 284 | 6.30, 4.65 | 2.39, 6.00 | 4.24, 6.80 | 24.8 27.9 29.1 | 4370 |
| 288 | 5.02, 6.64 | 2.11, 4.14 | 0.79, 6.84 | 28.7 21.1 33.6 | 5015 |
| 292 | 2.09, 5.72 | 2.93, 3.85 | -0.03, 4.54 | 27.3 19.4 29.7 | 4774 |
| 296 | 1.84, 3.82 | 3.43, 4.35 | 0.51, 3.78 | 20.1 21.4 24.2 | 4225 |
| 300 | 2.71, 3.05 | 2.34, 5.83 | 0.05, 3.91 | 15.9 27.4 27.1 | 4549 |
| 304 | 3.64, 3.63 | 0.63, 4.42 | -0.56, 2.48 | 18.9 26.3 28.0 | 4452 |
| 308 | 2.71, 4.98 | 0.65, 3.49 | 0.18, 1.56 | 23.9 22.2 15.8 | 4201 |
| 312 | 1.96, 4.69 | 0.89, 2.52 | 0.79, 1.35 | 23.7 15.8 8.4 | 3681 |
| 316 | 0.24, 5.19 | 1.76, 2.38 | 1.16, 1.50 | 30.5 12.6 7.9 | 3911 |
| 320 | -0.95, 2.93 | 1.66, 3.19 | 0.93, 1.71 | 32.9 17.3 10.3 | 4180 |
| 324 | -0.28, 1.51 | 0.86, 2.78 | 0.63, 1.14 | 23.1 17.5 7.9 | 3458 |
| 328 | 0.44, 0.94 | 0.78, 2.56 | 0.94, 0.66 | 8.4 16.6 2.5 | 2531 |
| 332 | 1.00, 0.71 | 0.20, 1.88 | 1.30, 0.49 | 2.7 17.2 1.5 | 2043 |
| 336 | 1.45, 0.70 | 0.47, 1.08 | 1.54, 0.48 | 2.7 9.0 2.0 | 1503 |
| 340 | 1.64, 0.92 | 0.85, 0.67 | 1.64, 0.47 | 4.1 2.9 2.2 | 1238 |
| 344 | 1.38, 0.85 | 1.20, 0.44 | 1.67, 0.38 | 3.4 1.2 2.1 | 996 |
| 348 | 1.48, 0.48 | 1.49, 0.32 | 1.80, 0.24 | 1.8 1.4 2.3 | 607 |
| 352 | 1.70, 0.30 | 1.72, 0.25 | 1.95, 0.17 | 2.0 2.0 2.8 | 401 |
| 356 | 1.90, 0.22 | 1.91, 0.20 | 2.08, 0.14 | 2.7 2.7 3.3 | 297 |
| 360 | 2.06, 0.17 | 2.07, 0.17 | 2.19, 0.11 | 3.3 3.3 3.8 | 235 |
| 364 | 2.19, 0.14 | 2.20, 0.14 | 2.29, 0.10 | 3.8 3.9 4.2 | 194 |
| 368 | 2.30, 0.12 | 2.32, 0.12 | 2.37, 0.09 | 4.3 4.3 4.5 | 165 |
| 372 | 2.40, 0.10 | 2.42, 0.11 | 2.45, 0.08 | 4.7 4.8 4.9 | 143 |
| 376 | 2.49, 0.09 | 2.52, 0.10 | 2.52, 0.07 | 5.0 5.2 5.1 | 126 |
| 380 | 2.56, 0.08 | 2.60, 0.09 | 2.58, 0.06 | 5.4 5.5 5.4 | 112 |
| 384 | 2.63, 0.07 | 2.67, 0.08 | 2.63, 0.06 | 5.6 5.8 5.6 | 101 |
| 388 | 2.69, 0.06 | 2.74, 0.07 | 2.68, 0.05 | 5.9 6.1 5.9 | 91.8 |
| 392 | 2.75, 0.06 | 2.80, 0.06 | 2.73, 0.05 | 6.1 6.3 6.1 | 83.8 |
| 396 | 2.80, 0.05 | 2.85, 0.06 | 2.78, 0.04 | 6.4 6.6 6.2 | 77.0 |
| 400 | 2.85, 0.05 | 2.91, 0.05 | 2.82, 0.04 | 6.6 6.8 6.4 | 71.1 |

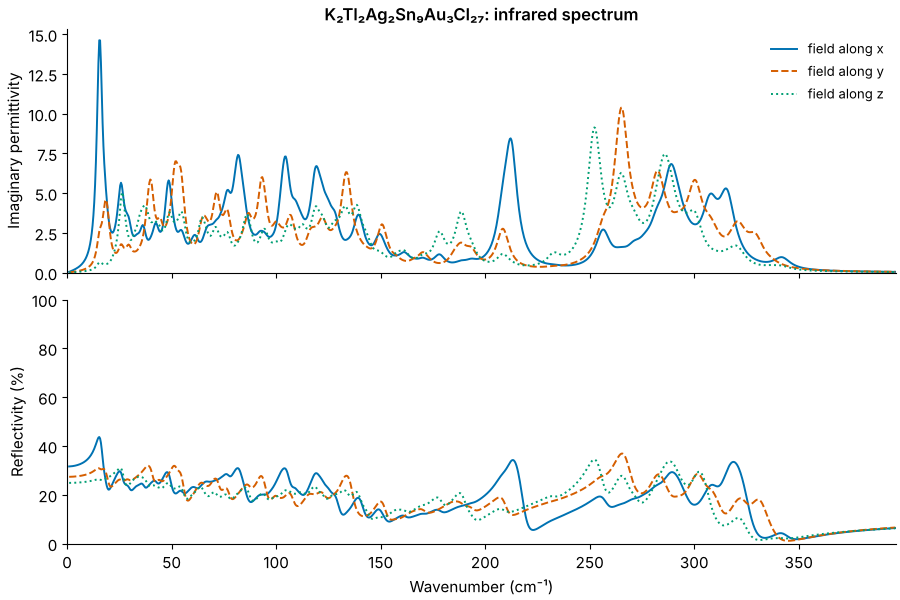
The imaginary permittivity (top) and the reflectivity at normal incidence (bottom) of polymorph S6 of K2Tl2Ag2Sn9Au3Cl27, for light polarised along each Cartesian axis. Each line has an assumed width of 3 cm⁻¹ plus 2% of its frequency.

Without damping, the widest bands of negative permittivity are 316–327 cm⁻¹ along x; 330–335 cm⁻¹ along y; 301–308 cm⁻¹ along z.

## Error bars

The whole strength is 7903 ± 20 km/mol per formula unit. Worked out again, it changes by 19.5 with the Born charges raised by the program's estimate of their error.

The error bars are numerical, and rounded up. They leave out the functional's own error, which is usually the larger, and all effects of temperature.

## Limits

Widths are assumed. Overtones, combinations, free carriers and the shifts that a powder's grains cause are left out.
